# Powder patterns and thermal motion: Hf8GaMo4, polymorph F3

DFT here is VASP in r²SCAN+rVV10.

Hf8GaMo4 is treated as an alloy, with no charges.

The phonons here are calculated in the learned interatomic potential that was used for the structure search.

A powder pattern is how a laboratory would recognise the phase. The lines' places follow from the cell by Bragg's law, λ = 2d sin θ, and their strengths from the structure factor F = Σ f·exp(−2π² g·U·g)·exp(2πi g·r), summed over the atoms. Here g is the reciprocal vector of length 1/d, r an atom's place, U its tensor of mean square displacements, and f its scattering strength. For X-rays f starts at the atomic number and falls with sin θ/λ, and for neutrons it's a fixed length, which doesn't grow with the atomic number. Both come from standard tables for neutral, natural atoms. The wavelength is set to λ = 1.5406 Å (copper Kα₁) throughout.

Polymorph F3's values are those of ordering F3-1 (P1, 52 atoms) alone. It stands for 100% of the weight at 300 K, which is its own and that of any other orderings that weren't calculated and are assigned to it. It is periodic, so disorder among the sites isn't included.

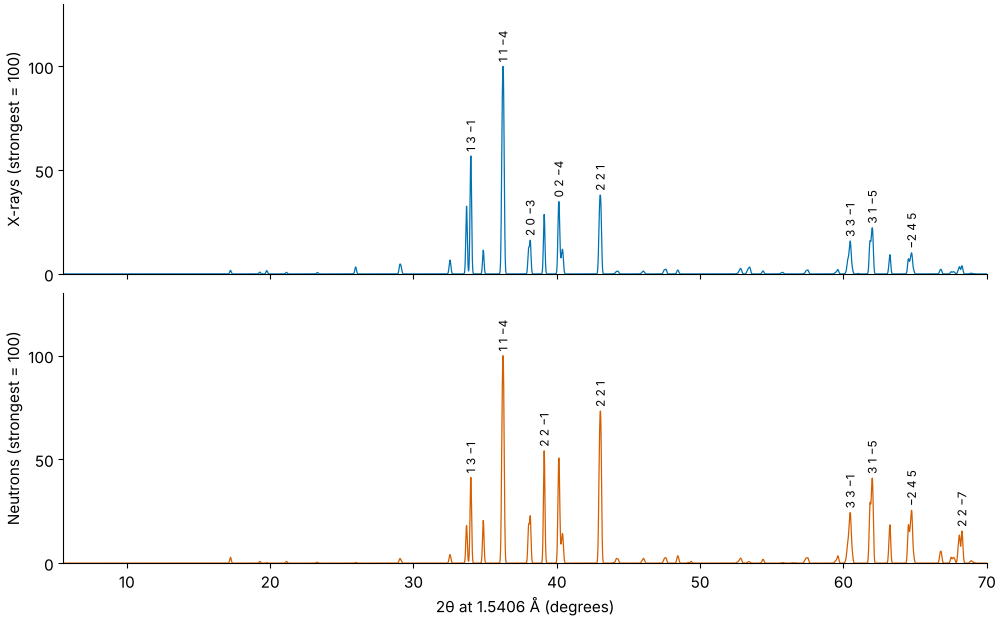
The calculated powder pattern of F3, for X-rays (top) and neutrons (bottom). Lines are given a full width of 0.12°, and some strong peaks are labelled, in the conventional cell of F3, by the reflection that adds the most at their top.

## Polymorph F3

DFT's static cell, in P1, has a = 5.314, b = 9.171 and c = 10.542 Å, with α = 90.1°, β = 103.2° and γ = 90.0°. The thermal strain comes from the learned potential's phonons in twelve strained cells. To first order it is the elastic compliance times Σ E·γ/V, where E is a mode's energy with its zero-point part, γ its Grüneisen tensor and V the volume. At 300 K that gives 0.02%, 0.33% and 0.67% along a, b and c. The cell then has a = 5.315, b = 9.202 and c = 10.612 Å, with α = 90.1°, β = 104.3° and γ = 90.0°, which is 0.5% larger in volume. The fractional coordinates are left as DFT's.

### Thermal motion

An atom of mass m has U = Σ E·e·e*/(m·ω²), averaged over the mesh's wave vectors and summed over the branches, where E is a mode's energy with its zero-point part and e the atom's part of its eigenvector. These come from the learned potential's harmonic phonons, on a mesh of 14×14×6. A finite mesh misses a little of the longest waves' motion. At 300 K the distinct sites have the following, in Å², with B = 8π²U for the mean.

| Element and Wyckoff letter | x | y | z | Least U | Middle | Greatest | Mean U | B |
| --- | --- | --- | --- | --- | --- | --- | --- | --- |
| Ga a | 0.9993 | 0.1140 | 0.4993 | 0.0046 | 0.0072 | 0.0076 | 0.0064 | 0.51 |
| Ga a | 0.4989 | 0.6140 | 0.4996 | 0.0046 | 0.0072 | 0.0076 | 0.0064 | 0.51 |
| Mo a | 0.2474 | 0.0859 | 0.9990 | 0.0046 | 0.0050 | 0.0051 | 0.0049 | 0.39 |
| Mo a | 0.9992 | 0.3380 | 0.9995 | 0.0045 | 0.0048 | 0.0053 | 0.0049 | 0.38 |
| Mo a | 0.7504 | 0.0859 | 0.9996 | 0.0047 | 0.0050 | 0.0051 | 0.0049 | 0.39 |
| Mo a | 0.4995 | 0.1290 | 0.4997 | 0.0047 | 0.0108 | 0.0230 | 0.0129 | 1.01 |
| Mo a | 0.7477 | 0.5859 | 0.9992 | 0.0046 | 0.0050 | 0.0051 | 0.0049 | 0.39 |
| Mo a | 0.4992 | 0.8380 | 0.9994 | 0.0045 | 0.0048 | 0.0053 | 0.0049 | 0.38 |
| Mo a | 0.2507 | 0.5859 | 0.9998 | 0.0047 | 0.0050 | 0.0051 | 0.0049 | 0.39 |
| Mo a | 0.9997 | 0.6291 | 0.5010 | 0.0047 | 0.0108 | 0.0230 | 0.0129 | 1.01 |
| Hf a | 0.6226 | 0.0030 | 0.2614 | 0.0059 | 0.0063 | 0.0068 | 0.0063 | 0.50 |
| Hf a | 0.1180 | 0.1721 | 0.2565 | 0.0055 | 0.0065 | 0.0079 | 0.0066 | 0.52 |
| Hf a | 0.3745 | 0.0019 | 0.7369 | 0.0059 | 0.0063 | 0.0068 | 0.0063 | 0.50 |
| Hf a | 0.4330 | 0.3332 | 0.8546 | 0.0046 | 0.0066 | 0.0074 | 0.0062 | 0.49 |
| Hf a | 0.7218 | 0.3709 | 0.4208 | 0.0061 | 0.0067 | 0.0138 | 0.0089 | 0.70 |
| Hf a | 0.5653 | 0.3340 | 0.1442 | 0.0046 | 0.0067 | 0.0074 | 0.0062 | 0.49 |
| Hf a | 0.8806 | 0.1711 | 0.7427 | 0.0055 | 0.0064 | 0.0079 | 0.0066 | 0.52 |
| Hf a | 0.2757 | 0.3711 | 0.5778 | 0.0060 | 0.0067 | 0.0139 | 0.0089 | 0.70 |
| Hf a | 0.1230 | 0.5032 | 0.2617 | 0.0059 | 0.0063 | 0.0068 | 0.0063 | 0.50 |
| Hf a | 0.6187 | 0.6721 | 0.2570 | 0.0055 | 0.0065 | 0.0079 | 0.0066 | 0.52 |
| Hf a | 0.8748 | 0.5017 | 0.7372 | 0.0059 | 0.0063 | 0.0068 | 0.0063 | 0.50 |
| Hf a | 0.9331 | 0.8332 | 0.8542 | 0.0046 | 0.0066 | 0.0074 | 0.0062 | 0.49 |
| Hf a | 0.2203 | 0.8702 | 0.4204 | 0.0061 | 0.0067 | 0.0138 | 0.0089 | 0.70 |
| Hf a | 0.0652 | 0.8340 | 0.1437 | 0.0046 | 0.0067 | 0.0074 | 0.0062 | 0.49 |
| Hf a | 0.3811 | 0.6712 | 0.7431 | 0.0055 | 0.0064 | 0.0079 | 0.0066 | 0.52 |
| Hf a | 0.7742 | 0.8719 | 0.5774 | 0.0060 | 0.0067 | 0.0139 | 0.0089 | 0.70 |

| T (K) | Mean U of Ga | Mean U of Mo | Mean U of Hf |
| --- | --- | --- | --- |
| 0 | 0.0015 | 0.0013 | 0.0011 |
| 100 | 0.0026 | 0.0026 | 0.0025 |
| 200 | 0.0044 | 0.0047 | 0.0047 |
| 300 | 0.0064 | 0.0069 | 0.0070 |
| 400 | 0.0085 | 0.0091 | 0.0093 |
| 600 | 0.0126 | 0.0136 | 0.0139 |
| 900 | 0.0188 | 0.0203 | 0.0208 |

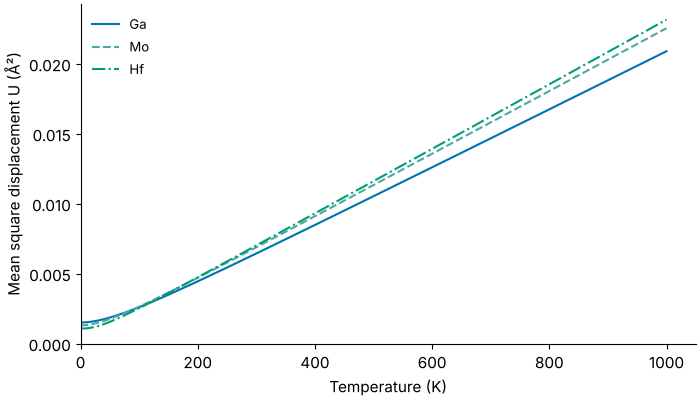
The harmonic mean square displacement along one direction in F3, averaged over directions and over each element's atoms. What remains at 0 K is zero-point motion.

### The strongest X-ray line, worked through

For 2 0 −1, d = 2.6573 Å, so 2θ = 33.70° and sin θ/λ = 0.1882 per Å. Each element's sum is over its atoms in the calculated cell of 52, and holds their phases and thermal factors.

| Element | f (electrons) | Sum, real part | Imaginary part |
| --- | --- | --- | --- |
| Ga | 25.34 | −3.949 | 0.031 |
| Mo | 33.78 | −7.891 | 0.063 |
| Hf | 61.65 | 31.163 | −0.319 |

Adding f times each sum gives |F| = 1554.5 electrons. The line's strength is |F|² times the number of equivalent reflections, 2, times the Lorentz and polarisation factor (1 + cos²2θ)/(sin²θ·cos θ) = 21.0. Neutrons have the same form without the factor 1 + cos²2θ.

### Lines

From 2θ = 3.1° to 70°, 168 distinct reflections reach 1% of the strongest for X-rays or for neutrons. These are the 150 strongest. Reflections that overlap are listed apart.

| h k l | d (Å) | 2θ (°) | Equivalents | X-ray F (electrons) | X-ray strength (strongest = 100) | Neutron F (fm) | Neutron strength (strongest = 100) |
| --- | --- | --- | --- | --- | --- | --- | --- |
| 0 0 2 | 5.1419 | 17.23 | 2 | 176.4 | 5.3 | 32.8 | 11.3 |
| 0 2 0 | 4.6010 | 19.28 | 2 | 141.6 | 2.7 | 19.9 | 3.3 |
| −1 1 1 | 4.4883 | 19.76 | 2 | 131.3 | 2.2 | 4.1 | 0.1 |
| 0 2 −2 | 3.4319 | 25.94 | 2 | 266.4 | 5.1 | 6.5 | 0.2 |
| 0 2 2 | 3.4255 | 25.99 | 2 | 252.9 | 4.6 | 7.5 | 0.3 |
| 1 −1 2 | 3.0737 | 29.03 | 2 | 335.1 | 6.4 | 32.7 | 4.1 |
| 1 1 2 | 3.0700 | 29.06 | 2 | 343.6 | 6.7 | 33.8 | 4.4 |
| 1 1 −3 | 3.0631 | 29.13 | 2 | 280.7 | 4.5 | 23.0 | 2.0 |
| −1 1 3 | 3.0610 | 29.15 | 2 | 276.2 | 4.3 | 22.1 | 1.8 |
| 0 2 −3 | 2.7513 | 32.52 | 2 | 517.7 | 12.0 | 55.6 | 9.5 |
| 0 2 3 | 2.7464 | 32.58 | 2 | 524.8 | 12.3 | 57.1 | 10.0 |
| 2 0 −1 | 2.6573 | 33.70 | 2 | 1554.5 | 100.0 | 158.2 | 72.2 |
| 1 −3 0 | 2.6366 | 33.97 | 2 | 1033.0 | 43.4 | 120.5 | 41.3 |
| −1 3 1 | 2.6343 | 34.01 | 2 | 1075.4 | 46.9 | 124.4 | 43.9 |
| 1 3 0 | 2.6341 | 34.01 | 2 | 1023.5 | 42.5 | 119.2 | 40.3 |
| 1 3 −1 | 2.6339 | 34.01 | 2 | 1087.3 | 48.0 | 125.8 | 44.9 |
| 0 0 4 | 2.5709 | 34.87 | 2 | 937.3 | 33.8 | 173.1 | 81.1 |
| 1 −1 3 | 2.4814 | 36.17 | 2 | 1468.8 | 76.5 | 196.2 | 97.5 |
| 1 −3 1 | 2.4806 | 36.18 | 2 | 908.1 | 29.2 | 124.7 | 39.4 |
| 1 1 3 | 2.4789 | 36.21 | 2 | 1486.9 | 78.2 | 198.9 | 100.0 |
| 1 3 1 | 2.4767 | 36.24 | 2 | 933.3 | 30.8 | 127.9 | 41.2 |
| 1 3 −2 | 2.4763 | 36.25 | 2 | 1136.6 | 45.6 | 154.4 | 60.1 |
| −1 3 2 | 2.4748 | 36.27 | 2 | 1161.0 | 47.5 | 157.7 | 62.6 |
| 1 1 −4 | 2.4738 | 36.29 | 2 | 1465.2 | 75.6 | 195.8 | 96.5 |
| −1 1 4 | 2.4721 | 36.31 | 2 | 1464.3 | 75.4 | 195.3 | 95.9 |
| 2 0 1 | 2.3642 | 38.03 | 2 | 1054.7 | 35.3 | 171.3 | 67.8 |
| 2 0 −3 | 2.3571 | 38.15 | 2 | 1222.8 | 47.2 | 193.0 | 85.6 |
| −2 2 1 | 2.3017 | 39.10 | 2 | 1034.8 | 32.0 | 188.4 | 78.0 |
| 0 4 0 | 2.3005 | 39.13 | 2 | 917.3 | 25.1 | 168.7 | 62.5 |
| 2 2 −1 | 2.3004 | 39.13 | 2 | 1044.3 | 32.5 | 189.7 | 79.0 |
| 2 −2 0 | 2.2481 | 40.08 | 2 | 331.3 | 3.1 | 54.8 | 6.3 |
| 0 2 −4 | 2.2461 | 40.11 | 2 | 1337.7 | 50.5 | 208.2 | 91.0 |
| 2 2 0 | 2.2460 | 40.11 | 2 | 322.7 | 2.9 | 53.9 | 6.1 |
| 0 4 −1 | 2.2459 | 40.12 | 2 | 565.4 | 9.0 | 96.2 | 19.4 |
| −2 2 2 | 2.2442 | 40.15 | 2 | 315.5 | 2.8 | 53.3 | 5.9 |
| 0 4 1 | 2.2441 | 40.15 | 2 | 564.0 | 9.0 | 96.1 | 19.4 |
| 2 2 −2 | 2.2439 | 40.16 | 2 | 302.8 | 2.6 | 51.5 | 5.6 |
| 0 2 4 | 2.2425 | 40.18 | 2 | 1327.1 | 49.5 | 206.7 | 89.4 |
| 1 −3 2 | 2.2356 | 40.31 | 2 | 755.8 | 15.9 | 104.4 | 22.7 |
| 1 3 2 | 2.2315 | 40.39 | 2 | 739.0 | 15.2 | 102.5 | 21.8 |
| 1 3 −3 | 2.2310 | 40.40 | 2 | 622.7 | 10.8 | 94.1 | 18.3 |
| −1 3 3 | 2.2286 | 40.44 | 2 | 611.8 | 10.4 | 92.6 | 17.7 |
| 2 −2 1 | 2.1041 | 42.95 | 2 | 1222.2 | 36.2 | 216.7 | 87.3 |
| 2 0 2 | 2.1039 | 42.95 | 2 | 353.2 | 3.0 | 30.7 | 1.7 |
| 2 2 1 | 2.1016 | 43.00 | 2 | 1204.2 | 35.0 | 214.3 | 85.2 |
| 0 4 −2 | 2.1014 | 43.01 | 2 | 1084.4 | 28.4 | 194.4 | 70.1 |
| 0 4 2 | 2.0984 | 43.07 | 2 | 1070.3 | 27.6 | 192.5 | 68.5 |
| 2 2 −3 | 2.0981 | 43.08 | 2 | 1033.7 | 25.7 | 191.9 | 68.2 |
| −2 2 3 | 2.0976 | 43.09 | 2 | 1023.7 | 25.2 | 190.5 | 67.1 |
| 1 −1 4 | 2.0503 | 44.13 | 2 | 290.9 | 1.9 | 51.4 | 4.7 |
| 1 1 4 | 2.0486 | 44.17 | 2 | 283.5 | 1.8 | 49.9 | 4.4 |
| 1 1 −5 | 2.0449 | 44.26 | 2 | 290.5 | 1.9 | 45.0 | 3.6 |
| −1 1 5 | 2.0436 | 44.29 | 2 | 295.2 | 2.0 | 46.3 | 3.8 |
| 1 −3 3 | 1.9743 | 45.93 | 2 | 298.8 | 1.9 | 42.9 | 3.0 |
| 1 3 3 | 1.9705 | 46.02 | 2 | 278.5 | 1.6 | 40.0 | 2.6 |
| 1 3 −4 | 1.9700 | 46.03 | 2 | 291.3 | 1.8 | 50.7 | 4.2 |
| −1 3 4 | 1.9675 | 46.10 | 2 | 280.6 | 1.6 | 49.7 | 4.1 |
| 2 −2 2 | 1.9146 | 47.45 | 2 | 346.2 | 2.3 | 44.2 | 3.1 |
| 2 2 2 | 1.9122 | 47.51 | 2 | 347.0 | 2.3 | 44.1 | 3.0 |
| 0 4 −3 | 1.9119 | 47.52 | 2 | 337.9 | 2.2 | 51.3 | 4.1 |
| 0 4 3 | 1.9086 | 47.61 | 2 | 339.1 | 2.2 | 50.9 | 4.0 |
| 2 2 −4 | 1.9082 | 47.62 | 2 | 340.7 | 2.2 | 42.0 | 2.8 |
| −2 2 4 | 1.9072 | 47.64 | 2 | 340.2 | 2.2 | 41.8 | 2.7 |
| 0 2 −5 | 1.8790 | 48.40 | 2 | 444.0 | 3.6 | 76.8 | 8.9 |
| 0 2 5 | 1.8764 | 48.48 | 2 | 452.8 | 3.8 | 78.0 | 9.2 |
| 2 0 −5 | 1.8443 | 49.38 | 2 | 87.1 | 0.1 | 48.1 | 3.4 |
| 1 −3 4 | 1.7357 | 52.69 | 2 | 400.2 | 2.4 | 44.4 | 2.6 |
| 1 3 4 | 1.7325 | 52.80 | 2 | 386.4 | 2.3 | 41.9 | 2.3 |
| 1 3 −5 | 1.7321 | 52.81 | 2 | 374.5 | 2.1 | 47.9 | 3.0 |
| −1 3 5 | 1.7297 | 52.89 | 2 | 370.3 | 2.1 | 48.2 | 3.0 |
| 2 −2 3 | 1.7184 | 53.26 | 2 | 383.2 | 2.2 | 17.0 | 0.4 |
| 2 2 3 | 1.7163 | 53.34 | 2 | 375.3 | 2.1 | 18.3 | 0.4 |
| 0 4 −4 | 1.7160 | 53.35 | 2 | 448.5 | 3.0 | 30.0 | 1.2 |
| 0 0 6 | 1.7140 | 53.41 | 2 | 386.5 | 2.2 | 1.7 | 0.0 |
| 0 4 4 | 1.7128 | 53.45 | 2 | 461.3 | 3.1 | 31.3 | 1.3 |
| 2 2 −5 | 1.7124 | 53.47 | 2 | 430.2 | 2.7 | 9.8 | 0.1 |
| −2 2 5 | 1.7113 | 53.50 | 2 | 428.5 | 2.7 | 10.3 | 0.1 |
| 1 −5 1 | 1.6872 | 54.33 | 2 | 291.4 | 1.2 | 46.9 | 2.8 |
| 1 5 1 | 1.6851 | 54.40 | 2 | 294.2 | 1.2 | 48.1 | 2.9 |
| 0 2 −6 | 1.6071 | 57.28 | 2 | 226.1 | 0.6 | 51.1 | 3.0 |
| 0 2 6 | 1.6052 | 57.36 | 2 | 221.4 | 0.6 | 52.0 | 3.1 |
| 1 −5 2 | 1.6038 | 57.41 | 2 | 406.5 | 2.1 | 64.7 | 4.8 |
| 1 5 −3 | 1.6018 | 57.49 | 2 | 352.1 | 1.6 | 43.7 | 2.2 |
| 1 5 2 | 1.6012 | 57.51 | 2 | 412.5 | 2.1 | 66.4 | 5.0 |
| −1 5 3 | 1.6004 | 57.54 | 2 | 360.5 | 1.6 | 45.1 | 2.3 |
| 2 −4 2 | 1.5538 | 59.44 | 2 | 428.1 | 2.1 | 60.9 | 4.0 |
| 2 4 2 | 1.5513 | 59.55 | 2 | 444.6 | 2.3 | 64.0 | 4.4 |
| 2 4 −4 | 1.5500 | 59.60 | 2 | 506.7 | 3.0 | 76.9 | 6.4 |
| −2 4 4 | 1.5490 | 59.64 | 2 | 519.4 | 3.1 | 79.3 | 6.8 |
| 2 −2 4 | 1.5368 | 60.16 | 2 | 367.5 | 1.5 | 63.0 | 4.2 |
| 2 2 4 | 1.5350 | 60.24 | 2 | 385.8 | 1.7 | 66.3 | 4.7 |
| 0 4 −5 | 1.5347 | 60.25 | 2 | 477.3 | 2.6 | 80.2 | 6.9 |
| 0 6 0 | 1.5337 | 60.30 | 2 | 1158.2 | 15.1 | 149.9 | 23.9 |
| 0 4 5 | 1.5319 | 60.38 | 2 | 509.6 | 2.9 | 85.7 | 7.8 |
| 1 −3 5 | 1.5317 | 60.39 | 2 | 826.8 | 7.7 | 132.5 | 18.6 |
| 2 2 −6 | 1.5316 | 60.39 | 2 | 579.1 | 3.8 | 92.9 | 9.2 |
| −3 3 1 | 1.5307 | 60.43 | 2 | 945.1 | 10.0 | 128.0 | 17.4 |
| −2 2 6 | 1.5305 | 60.44 | 2 | 590.4 | 3.9 | 94.9 | 9.5 |
| −3 3 2 | 1.5297 | 60.47 | 2 | 772.9 | 6.7 | 103.4 | 11.3 |
| 3 3 −1 | 1.5296 | 60.47 | 2 | 939.6 | 9.8 | 127.3 | 17.2 |
| 3 3 −2 | 1.5291 | 60.50 | 2 | 787.6 | 6.9 | 105.6 | 11.8 |
| 1 3 5 | 1.5291 | 60.50 | 2 | 820.7 | 7.5 | 131.2 | 18.2 |
| 1 3 −6 | 1.5287 | 60.51 | 2 | 845.9 | 8.0 | 134.3 | 19.1 |
| −1 3 6 | 1.5267 | 60.60 | 2 | 846.3 | 8.0 | 135.0 | 19.2 |
| 3 −1 2 | 1.4997 | 61.81 | 2 | 1153.1 | 14.1 | 181.2 | 33.6 |
| 3 1 2 | 1.4989 | 61.85 | 2 | 1163.2 | 14.4 | 182.3 | 34.0 |
| 1 −5 3 | 1.4988 | 61.86 | 2 | 1041.2 | 11.5 | 164.2 | 27.6 |
| 3 −3 0 | 1.4987 | 61.86 | 2 | 677.1 | 4.9 | 111.1 | 12.6 |
| 1 −1 6 | 1.4981 | 61.88 | 2 | 448.3 | 2.1 | 54.6 | 3.0 |
| 3 3 0 | 1.4974 | 61.92 | 2 | 704.3 | 5.3 | 115.4 | 13.6 |
| 1 1 6 | 1.4972 | 61.93 | 2 | 459.5 | 2.2 | 57.0 | 3.3 |
| 1 5 −4 | 1.4967 | 61.95 | 2 | 982.4 | 10.2 | 157.0 | 25.2 |
| −3 3 3 | 1.4961 | 61.98 | 2 | 984.5 | 10.2 | 155.8 | 24.8 |
| 1 5 3 | 1.4960 | 61.98 | 2 | 1047.2 | 11.6 | 165.4 | 27.9 |
| 3 3 −3 | 1.4959 | 61.99 | 2 | 972.7 | 10.0 | 154.3 | 24.3 |
| 1 1 −7 | 1.4951 | 62.02 | 2 | 351.6 | 1.3 | 45.2 | 2.1 |
| −1 5 4 | 1.4948 | 62.04 | 2 | 978.4 | 10.1 | 156.4 | 24.9 |
| 3 1 −5 | 1.4946 | 62.05 | 2 | 1218.0 | 15.6 | 191.5 | 37.3 |
| −3 1 5 | 1.4944 | 62.06 | 2 | 1218.9 | 15.7 | 192.0 | 37.6 |
| 0 6 −2 | 1.4704 | 63.18 | 2 | 943.2 | 9.0 | 159.9 | 25.4 |
| 0 0 7 | 1.4691 | 63.25 | 2 | 1220.9 | 15.1 | 189.1 | 35.4 |
| 0 6 2 | 1.4689 | 63.26 | 2 | 948.3 | 9.1 | 160.8 | 25.6 |
| 2 −4 3 | 1.4435 | 64.50 | 2 | 1025.9 | 10.2 | 185.2 | 33.0 |
| 2 0 5 | 1.4428 | 64.54 | 2 | 1117.2 | 12.1 | 204.1 | 40.1 |
| 2 4 3 | 1.4409 | 64.63 | 2 | 1038.1 | 10.4 | 186.9 | 33.5 |
| 3 −3 1 | 1.4397 | 64.70 | 2 | 613.5 | 3.6 | 105.7 | 10.7 |
| 2 4 −5 | 1.4396 | 64.70 | 2 | 1059.9 | 10.8 | 191.3 | 35.1 |
| −2 4 5 | 1.4383 | 64.76 | 2 | 1054.3 | 10.7 | 190.3 | 34.7 |
| 3 3 1 | 1.4381 | 64.78 | 2 | 592.0 | 3.4 | 102.3 | 10.0 |
| 2 0 −7 | 1.4379 | 64.78 | 2 | 1046.8 | 10.5 | 193.7 | 35.9 |
| 3 3 −4 | 1.4359 | 64.88 | 2 | 529.8 | 2.7 | 86.0 | 7.1 |
| −3 3 4 | 1.4358 | 64.89 | 2 | 530.4 | 2.7 | 86.1 | 7.1 |
| 0 6 −3 | 1.4009 | 66.71 | 2 | 336.7 | 1.0 | 68.5 | 4.3 |
| 0 2 −7 | 1.4003 | 66.75 | 2 | 663.9 | 4.0 | 116.9 | 12.5 |
| 0 6 3 | 1.3990 | 66.82 | 2 | 323.8 | 0.9 | 68.0 | 4.2 |
| 0 2 7 | 1.3987 | 66.83 | 2 | 658.3 | 3.9 | 116.0 | 12.3 |
| 3 −1 3 | 1.3870 | 67.48 | 2 | 305.8 | 0.8 | 53.4 | 2.6 |
| 3 1 3 | 1.3863 | 67.51 | 2 | 305.8 | 0.8 | 54.6 | 2.7 |
| 1 −5 4 | 1.3861 | 67.52 | 2 | 452.7 | 1.8 | 84.9 | 6.5 |
| 1 5 −5 | 1.3841 | 67.63 | 2 | 418.5 | 1.5 | 67.7 | 4.1 |
| 1 5 4 | 1.3834 | 67.67 | 2 | 423.4 | 1.6 | 80.6 | 5.9 |
| −1 5 5 | 1.3821 | 67.74 | 2 | 394.8 | 1.4 | 64.2 | 3.7 |
| 2 −2 5 | 1.3774 | 68.01 | 2 | 722.1 | 4.5 | 164.8 | 24.3 |
| 2 2 5 | 1.3759 | 68.09 | 2 | 693.7 | 4.2 | 160.4 | 23.0 |
| 0 4 −6 | 1.3757 | 68.10 | 2 | 801.2 | 5.5 | 168.1 | 25.2 |
| 0 4 6 | 1.3732 | 68.24 | 2 | 798.5 | 5.5 | 167.4 | 24.9 |
| 2 2 −7 | 1.3729 | 68.26 | 2 | 711.1 | 4.3 | 163.3 | 23.7 |
| −2 2 7 | 1.3720 | 68.31 | 2 | 701.0 | 4.2 | 161.5 | 23.2 |
| 3 −3 2 | 1.3625 | 68.86 | 2 | 302.2 | 0.8 | 58.2 | 3.0 |
| 3 3 2 | 1.3608 | 68.95 | 2 | 298.4 | 0.7 | 58.1 | 3.0 |

## Limits

Texture, absorption, anomalous scattering and diffuse scattering are left out. Each ordering is periodic, so lines that come only from its order would be weaker, broader or absent in a disordered sample.


DFT did not finish relaxing F3, so its peaks' angles, and their shifts in the learned potential's cell, are for a cell that isn't
  at DFT's minimum.

Further known sources of error: a numerical error that none of the above covers.